# Piezoelectricity, polarisation and second harmonics: Sr2SnB12O21, polymorph F1

The nominal charges in Sr2SnB12O21 are Sr +2, Sn +2, B +3 and O -2.

The state of this polymorph that was run is F1-1.

## Strained cells

The point group 1 has no inversion centre, so a strain can polarise the crystal. The relaxed cell was strained in each of the six ways, in both senses, with the atoms held at their fractional places. Each cell gave its polarisation as a Berry phase, its stress and its forces, in r²SCAN+rVV10 in our DFT code, on a mesh of 5×5×4 k-points. Shears are engineering strains, and a positive stress is a tension. The phases are along the cell's three vectors, in cycles, and only their changes mean anything. For each cell our DFT code printed the axis, the mesh, and the electronic, ionic and total phases, and returned the stress in GPa, as xx, yy, zz, yz, xz and xy, and the forces in eV/Å:

```
strain xx +1%
b1 5×5×4 0.47510027 102.67512127 103.15022154
b2 5×5×4 0.76388836 90.02811817 90.79200653
b3 5×5×4 0.85530651 88.36726325 89.22256977
stress 4.0805 1.6193 1.2638 -0.1528 0.0054 -0.1994
B1 -0.04476 0.01301 0.00931
B2 0.02252 -0.03025 0.01894
B3 -0.00845 0.10603 -0.02889
B4 0.03105 -0.00920 0.00509
B5 -0.03474 0.02171 0.01248
B6 0.00411 -0.02848 0.01900
B7 -0.03804 0.08179 -0.03929
B8 0.01396 -0.02178 0.00124
B9 -0.03809 0.01160 -0.00415
B10 0.02487 -0.03412 -0.00226
B11 -0.01895 0.10250 -0.02935
B12 0.02885 -0.00334 0.00432
O1 0.01525 -0.01220 -0.06897
O2 0.02348 0.02332 -0.01835
O3 0.12132 -0.03409 0.03696
O4 -0.05255 -0.02307 0.04684
O5 -0.05836 -0.03680 -0.06205
O6 -0.16639 -0.02363 0.01561
O7 0.13453 0.01638 0.07027
O8 0.01579 -0.00607 -0.07381
O9 0.03347 0.00734 -0.02293
O10 0.11647 -0.04496 0.03532
O11 -0.02956 -0.02666 0.04715
O12 -0.07650 -0.03289 -0.05973
O13 0.11297 -0.04601 0.03414
O14 0.13184 0.00860 0.06791
O15 0.02739 0.00212 -0.05959
O16 -0.16903 -0.03186 0.01322
O17 0.00999 0.02766 -0.02015
O18 -0.02782 -0.02362 0.04739
O19 -0.05473 -0.03782 -0.05910
O20 -0.12529 -0.01236 0.00421
O21 0.14825 -0.00140 0.07741
Sr1 -0.00960 0.03145 -0.00589
Sr2 -0.00930 0.02763 -0.00184
Sn1 -0.05396 0.03946 -0.01049

strain xx -1%
b1 5×5×4 0.48331452 102.67512127 103.15843579
b2 5×5×4 0.77398484 90.02811817 90.80210301
b3 5×5×4 0.84119255 88.36726325 89.20845581
stress -4.3172 -1.7147 -1.3337 0.1727 -0.0029 0.2319
B1 0.04202 -0.01232 -0.00895
B2 -0.03755 0.02974 -0.01277
B3 0.00579 -0.11739 0.03946
B4 -0.02430 0.00735 -0.00090
B5 0.02934 -0.02110 -0.01183
B6 -0.01811 0.02669 -0.01378
B7 0.03512 -0.09100 0.05045
B8 -0.00863 0.01998 0.00296
B9 0.03618 -0.01079 0.00323
B10 -0.03964 0.03302 0.01037
B11 0.01680 -0.11216 0.04223
B12 -0.02160 0.00138 -0.00129
O1 -0.01601 0.01324 0.07385
O2 -0.02123 -0.02442 0.01549
O3 -0.12201 0.03597 -0.04217
O4 0.06505 0.02561 -0.05939
O5 0.05458 0.03859 0.06261
O6 0.18274 0.02847 -0.01877
O7 -0.14808 -0.01413 -0.07653
O8 -0.01590 0.00734 0.07806
O9 -0.03238 -0.00788 0.01930
O10 -0.11673 0.04707 -0.03881
O11 0.04244 0.02914 -0.05918
O12 0.07284 0.03435 0.06054
O13 -0.11344 0.04804 -0.03743
O14 -0.14602 -0.00550 -0.07421
O15 -0.02830 -0.00144 0.06491
O16 0.18570 0.03880 -0.01548
O17 -0.00880 -0.02886 0.01756
O18 0.03959 0.02566 -0.05982
O19 0.05154 0.03976 0.05957
O20 0.14006 0.01672 -0.00647
O21 -0.16158 0.00360 -0.08325
Sr1 0.01165 -0.03284 0.00612
Sr2 0.01042 -0.02957 0.00279
Sn1 0.05846 -0.04112 0.01150

strain yy +1%
b1 5×5×4 0.47698018 102.67512127 103.15210144
b2 5×5×4 0.77472253 90.02811817 90.80284070
b3 5×5×4 0.84800925 88.36726325 89.21527250
stress 1.6101 5.0541 1.0187 0.1333 -0.0493 0.3053
B1 -0.00280 0.04887 0.07230
B2 -0.06214 -0.10659 0.03886
B3 0.00545 -0.09277 -0.04194
B4 0.14228 -0.00361 -0.00070
B5 -0.01017 0.03070 0.06838
B6 -0.06722 -0.13221 0.04070
B7 0.00974 -0.07455 -0.04466
B8 0.11836 -0.03758 0.00244
B9 0.00681 0.04857 0.06328
B10 -0.06194 -0.09000 0.03959
B11 -0.00170 -0.07410 -0.03547
B12 0.13698 -0.01428 0.00197
O1 -0.03484 -0.15811 -0.06755
O2 0.03566 0.04488 0.01029
O3 0.02571 -0.14155 -0.04633
O4 0.00942 -0.08529 -0.00620
O5 -0.07742 0.13885 -0.04555
O6 0.05285 0.19231 0.01085
O7 -0.05446 0.14401 0.07524
O8 -0.04055 -0.15493 -0.08094
O9 0.04204 0.05376 0.00679
O10 0.01790 -0.15219 -0.04335
O11 0.00604 -0.08625 -0.00153
O12 -0.06261 0.14134 -0.03661
O13 0.01794 -0.16201 -0.04386
O14 -0.05421 0.15966 0.07766
O15 -0.01862 -0.12608 -0.05381
O16 0.05670 0.21124 -0.00107
O17 0.03046 0.05075 0.00774
O18 0.00534 -0.08221 -0.00158
O19 -0.07225 0.12647 -0.04982
O20 0.03941 0.13863 0.01557
O21 -0.04792 0.15319 0.08305
Sr1 -0.02203 0.02513 0.00145
Sr2 -0.01954 0.02534 0.00187
Sn1 -0.04873 0.04062 -0.01713

strain yy -1%
b1 5×5×4 0.48156207 102.67512127 103.15668334
b2 5×5×4 0.76312075 90.02811817 90.79123892
b3 5×5×4 0.84843947 88.36726325 89.21570272
stress -1.7245 -5.3566 -1.0831 -0.1643 0.0546 -0.3317
B1 -0.00165 -0.05445 -0.07808
B2 0.07081 0.12829 -0.03989
B3 -0.00802 0.12182 0.04351
B4 -0.15604 -0.00113 0.00426
B5 0.00464 -0.03486 -0.07389
B6 0.07595 0.15464 -0.04363
B7 -0.01339 0.10177 0.04678
B8 -0.13283 0.03356 0.00047
B9 -0.01069 -0.05336 -0.06931
B10 0.06988 0.11002 -0.03888
B11 -0.00018 0.10202 0.03820
B12 -0.15058 0.01084 0.00053
O1 0.04035 0.17387 0.07315
O2 -0.03517 -0.04269 -0.01518
O3 -0.02502 0.14091 0.04818
O4 -0.00965 0.08668 0.00823
O5 0.08403 -0.16319 0.04803
O6 -0.06192 -0.21625 -0.01049
O7 0.06114 -0.15511 -0.08221
O8 0.04657 0.17087 0.08664
O9 -0.04234 -0.05240 -0.01220
O10 -0.01650 0.15162 0.04727
O11 -0.00505 0.08735 0.00411
O12 0.06985 -0.16447 0.03825
O13 -0.01728 0.16186 0.04779
O14 0.06070 -0.17213 -0.08487
O15 0.02341 0.14113 0.05850
O16 -0.06639 -0.23572 0.00306
O17 -0.03073 -0.04862 -0.01239
O18 -0.00488 0.08305 0.00324
O19 0.07856 -0.14997 0.05262
O20 -0.04838 -0.15784 -0.01517
O21 0.05401 -0.16552 -0.08976
Sr1 0.02397 -0.02458 -0.00278
Sr2 0.02064 -0.02546 -0.00232
Sn1 0.05216 -0.04263 0.01821

strain zz +1%
b1 5×5×4 0.48824582 102.67512127 103.16336709
b2 5×5×4 0.76614751 90.02811817 90.79426567
b3 5×5×4 0.84335865 88.36726325 89.21062191
stress 1.2506 1.0214 4.6916 0.2301 0.1983 0.0400
B1 -0.04795 -0.00544 -0.07623
B2 0.06090 0.08111 0.09371
B3 -0.00932 -0.00514 -0.03757
B4 -0.00151 -0.00454 0.00449
B5 -0.05967 -0.01739 -0.08194
B6 0.05911 0.08467 0.07712
B7 -0.00927 0.00060 -0.02724
B8 -0.00448 0.01121 0.01180
B9 -0.05058 0.00657 -0.06561
B10 0.05695 0.08973 0.10452
B11 -0.00065 -0.00940 -0.03358
B12 0.00570 -0.00401 -0.00395
O1 0.02238 0.05870 -0.11003
O2 0.04815 0.02237 0.02079
O3 0.06170 -0.13782 -0.08485
O4 -0.01269 -0.01223 -0.00301
O5 -0.04552 -0.01732 -0.06339
O6 -0.05577 0.01033 0.09392
O7 -0.00395 0.02718 0.17930
O8 0.03216 0.06934 -0.11468
O9 0.04662 0.02134 0.00974
O10 0.06092 -0.13959 -0.06298
O11 -0.00686 -0.00282 0.03577
O12 -0.03946 -0.01394 -0.04858
O13 0.05652 -0.12774 -0.03990
O14 0.00573 0.02523 0.17342
O15 0.01886 0.03761 -0.09269
O16 -0.06131 0.00330 0.07332
O17 0.04632 0.02391 0.02442
O18 -0.01435 -0.01399 -0.01114
O19 -0.04650 -0.01348 -0.06853
O20 -0.04752 0.01313 0.08726
O21 0.00462 0.01709 0.18471
Sr1 -0.01930 -0.03224 -0.04237
Sr2 -0.02110 -0.02842 -0.04184
Sn1 -0.02892 -0.01791 -0.06423

strain zz -1%
b1 5×5×4 0.47038000 102.67512127 103.14550127
b2 5×5×4 0.77178826 90.02811817 90.79990643
b3 5×5×4 0.85302166 88.36726325 89.22028491
stress -1.3477 -1.0805 -4.9903 -0.2380 -0.2275 -0.0366
B1 0.05448 0.00326 0.08010
B2 -0.06346 -0.09224 -0.10703
B3 0.01030 0.00132 0.02363
B4 0.00964 0.00777 -0.01437
B5 0.06560 0.01595 0.08676
B6 -0.06192 -0.09629 -0.08951
B7 0.00961 -0.00488 0.01165
B8 0.01135 -0.00809 -0.02333
B9 0.05778 -0.01050 0.06791
B10 -0.05827 -0.10193 -0.11846
B11 0.00123 0.00558 0.02012
B12 0.00266 0.00726 -0.00595
O1 -0.02792 -0.06594 0.10967
O2 -0.05612 -0.02467 -0.00885
O3 -0.06594 0.15282 0.09479
O4 0.01101 0.01759 0.01676
O5 0.04771 0.02014 0.06334
O6 0.05822 -0.01011 -0.09403
O7 0.00279 -0.02684 -0.18190
O8 -0.03735 -0.07679 0.11376
O9 -0.05502 -0.02398 0.00259
O10 -0.06429 0.15507 0.07179
O11 0.00600 0.00689 -0.02436
O12 0.04154 0.01587 0.04838
O13 -0.06008 0.14216 0.04660
O14 -0.00755 -0.02440 -0.17609
O15 -0.02422 -0.04379 0.09088
O16 0.06352 -0.00198 -0.07333
O17 -0.05501 -0.02605 -0.01273
O18 0.01354 0.01891 0.02473
O19 0.04959 0.01716 0.06912
O20 0.04924 -0.01228 -0.08672
O21 -0.00629 -0.01699 -0.18652
Sr1 0.02208 0.03332 0.04496
Sr2 0.02343 0.02840 0.04486
Sn1 0.03213 0.01832 0.07076

strain yz +2%
b1 5×5×4 0.46830403 102.67512127 103.14342530
b2 5×5×4 0.77001171 90.02811817 90.79812988
b3 5×5×4 0.84135575 88.36726325 89.20861900
stress -0.3640 0.2280 0.4005 3.0386 -0.2414 -0.0158
B1 0.10305 0.14546 0.05250
B2 0.05201 0.09714 0.12770
B3 0.00170 -0.09232 0.01270
B4 0.01756 -0.01563 -0.06635
B5 0.11094 0.14155 0.02428
B6 0.06466 0.09658 0.12015
B7 0.03648 -0.08425 0.03097
B8 0.01939 -0.00566 -0.06311
B9 0.08459 0.09013 0.07830
B10 0.03876 0.07255 0.13570
B11 0.00265 -0.06499 0.03305
B12 0.00633 -0.01858 -0.05724
O1 -0.02990 -0.19827 0.08854
O2 -0.03852 0.03687 0.09692
O3 -0.01396 -0.07206 -0.41604
O4 0.03936 -0.02740 -0.03030
O5 -0.03855 -0.14623 -0.06719
O6 0.06590 0.05861 0.08365
O7 -0.15641 0.22387 0.10008
O8 -0.05185 -0.23600 0.10621
O9 -0.01271 0.02486 0.10281
O10 -0.02189 -0.07711 -0.42060
O11 0.02529 -0.02379 -0.00078
O12 -0.03515 -0.12519 -0.06410
O13 -0.02535 -0.06373 -0.39667
O14 -0.14802 0.24056 0.09787
O15 -0.01356 -0.17022 0.05540
O16 0.05887 0.03279 0.08328
O17 -0.02552 0.03468 0.10225
O18 0.04520 -0.02714 -0.01384
O19 -0.03758 -0.15467 -0.06018
O20 0.05599 0.07347 0.09590
O21 -0.16592 0.24763 0.09009
Sr1 -0.00560 0.00530 -0.03459
Sr2 -0.00136 -0.00158 -0.02021
Sn1 -0.00688 -0.01726 -0.00720

strain yz -2%
b1 5×5×4 0.49049397 102.67512127 103.16561524
b2 5×5×4 0.76809632 90.02811817 90.79621449
b3 5×5×4 0.85498526 88.36726325 89.22224852
stress 0.2863 -0.3667 -0.5349 -3.0682 0.2468 0.0150
B1 -0.10352 -0.15405 -0.06214
B2 -0.04886 -0.11495 -0.14193
B3 -0.00033 0.09254 -0.02008
B4 -0.02041 0.02204 0.06224
B5 -0.11026 -0.14617 -0.03185
B6 -0.06177 -0.11572 -0.13359
B7 -0.03390 0.08526 -0.03764
B8 -0.02382 0.01072 0.05776
B9 -0.08498 -0.10207 -0.08826
B10 -0.03395 -0.08908 -0.14773
B11 -0.00084 0.06635 -0.03806
B12 -0.00795 0.02415 0.05191
O1 0.02784 0.19268 -0.07829
O2 0.03113 -0.03923 -0.09646
O3 0.01207 0.08797 0.42551
O4 -0.04108 0.03639 0.03633
O5 0.04489 0.16222 0.07067
O6 -0.06625 -0.06525 -0.08378
O7 0.16140 -0.22800 -0.09982
O8 0.04891 0.22916 -0.09513
O9 0.00434 -0.02914 -0.10218
O10 0.02029 0.09511 0.43172
O11 -0.02612 0.03194 0.00619
O12 0.04065 0.13762 0.06460
O13 0.02375 0.08135 0.40586
O14 0.15245 -0.24530 -0.09679
O15 0.01221 0.16539 -0.04578
O16 -0.06010 -0.04013 -0.08255
O17 0.01776 -0.03847 -0.10072
O18 -0.04631 0.03497 0.01857
O19 0.04365 0.17070 0.06408
O20 -0.05720 -0.07993 -0.09575
O21 0.16975 -0.25400 -0.08974
Sr1 0.00599 -0.00383 0.03763
Sr2 0.00137 0.00164 0.02427
Sn1 0.00917 0.01712 0.01090

strain xz +2%
b1 5×5×4 0.49382172 102.67512127 103.16894299
b2 5×5×4 0.75203935 90.02811817 90.78015751
b3 5×5×4 0.85858704 88.36726325 89.22585029
stress -0.0790 -0.1349 0.2926 -0.2437 3.7084 -0.1877
B1 0.00231 0.08599 -0.09343
B2 0.05494 -0.00292 0.10507
B3 -0.09528 -0.01910 -0.00644
B4 0.04202 0.05761 0.03054
B5 0.01841 0.09981 -0.13610
B6 0.06938 0.01898 0.09144
B7 -0.08127 0.02794 -0.03896
B8 0.02742 0.07970 0.00143
B9 -0.03752 0.07086 -0.08664
B10 0.03047 -0.00342 0.09348
B11 -0.08996 -0.00864 -0.00883
B12 0.03255 0.06405 0.03572
O1 -0.19905 -0.06097 0.05312
O2 -0.05550 -0.02225 0.10301
O3 0.01487 0.01845 0.19728
O4 0.06785 0.02056 -0.07443
O5 -0.10867 -0.04492 -0.12536
O6 0.08462 0.10015 -0.11116
O7 0.24560 -0.15503 -0.02397
O8 -0.22549 -0.07911 0.08974
O9 -0.06930 0.00083 0.11063
O10 0.01377 0.01308 0.20297
O11 0.08487 0.01536 -0.06005
O12 -0.12560 -0.05111 -0.10752
O13 0.01362 0.00652 0.18714
O14 0.23998 -0.14524 -0.02148
O15 -0.18262 -0.05580 0.03503
O16 0.07585 0.08651 -0.12293
O17 -0.05528 -0.01189 0.08387
O18 0.06487 0.03347 -0.06681
O19 -0.10182 -0.04300 -0.13065
O20 0.04345 0.09472 -0.08622
O21 0.24665 -0.15365 0.00359
Sr1 -0.02090 -0.00917 -0.04241
Sr2 -0.02148 -0.01100 -0.04456
Sn1 -0.00377 -0.01734 -0.03614

strain xz -2%
b1 5×5×4 0.46505717 102.67512127 103.14017844
b2 5×5×4 0.78559204 90.02811817 90.81371021
b3 5×5×4 0.83787789 88.36726325 89.20514114
stress -0.0959 0.0729 -0.5584 0.2455 -3.6917 0.2069
B1 0.01067 -0.08337 0.10922
B2 -0.06094 -0.00277 -0.09282
B3 0.10177 0.00481 0.00858
B4 -0.02335 -0.05783 -0.02523
B5 -0.00714 -0.09639 0.15140
B6 -0.07401 -0.02562 -0.07922
B7 0.08894 -0.04299 0.04447
B8 -0.00879 -0.07988 0.00515
B9 0.04974 -0.06901 0.10126
B10 -0.03534 -0.00341 -0.07779
B11 0.09543 -0.00634 0.01597
B12 -0.01258 -0.06429 -0.03105
O1 0.18774 0.05784 -0.04659
O2 0.05322 0.02417 -0.10659
O3 -0.02948 -0.01528 -0.21243
O4 -0.07274 -0.02450 0.06242
O5 0.11043 0.05173 0.12990
O6 -0.07470 -0.09345 0.10120
O7 -0.25324 0.15940 0.00917
O8 0.21414 0.07527 -0.08328
O9 0.06681 0.00233 -0.11526
O10 -0.02829 -0.00755 -0.21417
O11 -0.09171 -0.01950 0.04835
O12 0.12634 0.05724 0.11332
O13 -0.02603 -0.00124 -0.19965
O14 -0.24768 0.14947 0.00764
O15 0.17142 0.05280 -0.02911
O16 -0.06911 -0.08057 0.11319
O17 0.05306 0.01337 -0.08686
O18 -0.07075 -0.03753 0.05398
O19 0.10363 0.04905 0.13492
O20 -0.03650 -0.08637 0.07749
O21 -0.25488 0.15858 -0.01728
Sr1 0.01809 0.01213 0.04329
Sr2 0.01851 0.01265 0.04624
Sn1 0.00728 0.01705 0.04015

strain xy +2%
b1 5×5×4 0.47851903 102.67512127 103.15364029
b2 5×5×4 0.76847037 90.02811817 90.79658854
b3 5×5×4 0.83735409 88.36726325 89.20461734
stress -0.5296 0.5114 0.0437 0.0109 -0.1932 4.0736
B1 0.00714 0.00659 0.08434
B2 -0.02472 -0.08687 0.05474
B3 0.17980 -0.02021 -0.01249
B4 0.01418 0.32942 0.00721
B5 -0.01756 -0.03022 0.10353
B6 -0.01800 -0.10876 0.06696
B7 0.12996 -0.05798 0.03019
B8 -0.03026 0.26669 0.00683
B9 0.00124 0.02059 0.08226
B10 0.00588 -0.04896 0.05782
B11 0.17467 -0.03482 -0.00847
B12 0.00387 0.30503 0.00256
O1 -0.09095 -0.06447 -0.00642
O2 0.06484 0.04674 -0.05251
O3 -0.14054 0.04911 -0.02642
O4 -0.10654 0.00548 0.03958
O5 -0.01557 -0.18062 -0.04722
O6 -0.00531 0.05952 0.06277
O7 0.09569 -0.06016 -0.10909
O8 -0.06827 -0.08185 -0.02705
O9 0.04853 0.05448 -0.03021
O10 -0.14388 0.05909 -0.03698
O11 -0.09023 0.00904 0.03502
O12 0.00469 -0.14113 -0.05243
O13 -0.15332 0.05457 -0.03254
O14 0.08183 -0.05218 -0.10009
O15 -0.06219 -0.02331 0.00794
O16 -0.01979 0.06561 0.06255
O17 0.08305 0.02847 -0.03940
O18 -0.09001 0.01951 0.04314
O19 -0.01519 -0.16871 -0.05041
O20 0.01447 0.02550 0.04142
O21 0.06459 -0.04217 -0.10719
Sr1 0.03970 -0.06627 -0.01022
Sr2 0.03623 -0.06018 -0.01574
Sn1 0.04194 -0.07657 -0.02398

strain xy -2%
b1 5×5×4 0.48015431 102.67512127 103.15527558
b2 5×5×4 0.76971010 90.02811817 90.79782827
b3 5×5×4 0.85918090 88.36726325 89.22644415
stress 0.3332 -0.7618 -0.1096 0.0421 0.2020 -4.0585
B1 -0.01490 0.00266 -0.09093
B2 0.03585 0.09433 -0.05101
B3 -0.18577 0.00440 0.02530
B4 -0.03903 -0.33289 -0.00336
B5 0.00847 0.03849 -0.11069
B6 0.02859 0.11486 -0.06338
B7 -0.13066 0.04428 -0.01745
B8 0.00643 -0.26541 -0.00253
B9 -0.00800 -0.01083 -0.08728
B10 0.00638 0.05461 -0.05123
B11 -0.17839 0.02122 0.02283
B12 -0.02630 -0.30713 0.00020
O1 0.09882 0.07044 0.01151
O2 -0.05777 -0.05647 0.05129
O3 0.13399 -0.04961 0.02211
O4 0.10864 -0.00013 -0.04768
O5 0.02272 0.18795 0.05480
O6 -0.00126 -0.05486 -0.06716
O7 -0.08351 0.05358 0.09759
O8 0.07844 0.08898 0.03210
O9 -0.04295 -0.06368 0.02909
O10 0.13752 -0.05893 0.03477
O11 0.09268 -0.00421 -0.04330
O12 0.00238 0.14656 0.06054
O13 0.14614 -0.05408 0.03022
O14 -0.07160 0.04716 0.09010
O15 0.06884 0.02551 -0.00530
O16 0.01714 -0.05833 -0.06620
O17 -0.07559 -0.03978 0.03883
O18 0.09180 -0.01529 -0.05221
O19 0.02228 0.17626 0.05816
O20 -0.02475 -0.01573 -0.04442
O21 -0.05777 0.03479 0.09620
Sr1 -0.03897 0.05974 0.00880
Sr2 -0.03611 0.05339 0.01480
Sn1 -0.03381 0.06816 0.02488
```

A change of one cycle is a polarisation of one electron's charge times that vector over the volume. For the strain xz the phases change by 0.02876, -0.03355, 0.02071 over 4%. Multiplying by the unstrained vectors, dividing by 302.90 Å³ and by the strain, and taking 1 e/Å² as 16.022 C/m² gives 0.304, -0.228, 0.219 C/m² along x, y and z. Here and below a 3×6 matrix has the polarisation along x, y and z as rows and the strains xx, yy, zz, yz, xz and xy as columns. With the atoms held, and averaged over the symmetry, the piezoelectric tensor e in C/m² is:

```
-0.033  -0.074   0.218  -0.229   0.304  -0.093
-0.102   0.188  -0.135  -0.015  -0.228  -0.059
 0.299  -0.009  -0.205  -0.144   0.219  -0.231
```

Real atoms don't stay put. The strain's forces on them, Λ, shift them by Φ⁻¹Λ, where Φ is the force constants, and the Born charges turn those shifts into a polarisation. The shifts, in Å for a strain of 1, are the following for one atom of each site, along x, y and z:

| Site | xx | yy | zz | yz | xz | xy |
| --- | --- | --- | --- | --- | --- | --- |
| B1 | 0.29 0.01 -0.15 | 0.21 -0.04 0.10 | 0.15 0.07 -0.68 | 0.15 0.14 -0.12 | -0.28 -0.02 0.05 | -0.15 0.01 -0.01 |
| B2 | 0.31 -0.08 0.24 | 0.06 -0.33 0.10 | 0.29 0.04 0.39 | 0.08 0.09 0.04 | 0.22 -0.11 0.22 | -0.17 -0.12 0.17 |
| B3 | -0.20 0.07 0.50 | -0.13 -0.06 0.07 | -0.32 -0.20 0.05 | -0.04 -0.10 0.25 | 0.20 0.00 -0.35 | 0.32 -0.05 -0.09 |
| B4 | 0.30 -0.16 -0.06 | 0.57 0.09 0.10 | 0.11 0.01 0.29 | -0.11 -0.04 -0.07 | 0.00 -0.01 0.25 | 0.02 0.43 -0.12 |
| B5 | 0.03 0.08 -0.37 | 0.05 0.01 -0.06 | 0.31 0.02 -0.57 | 0.12 0.07 -0.21 | -0.25 0.04 0.17 | -0.19 -0.03 0.06 |
| B6 | -0.01 -0.24 0.20 | -0.11 -0.53 0.07 | 0.38 0.21 0.28 | 0.08 0.08 0.09 | 0.28 -0.03 0.12 | -0.18 -0.20 0.15 |
| B7 | -0.47 0.51 0.19 | -0.27 0.31 0.02 | -0.03 -0.31 0.32 | -0.06 -0.04 0.16 | 0.19 -0.06 -0.15 | 0.29 -0.11 -0.02 |
| B8 | 0.40 -0.01 -0.06 | 0.58 0.09 0.12 | -0.24 -0.18 0.28 | -0.07 0.03 -0.05 | -0.02 -0.03 0.15 | 0.00 0.40 -0.09 |
| B9 | 0.18 0.27 0.04 | 0.20 0.16 0.13 | 0.17 0.02 -0.70 | 0.09 0.11 -0.05 | -0.29 -0.11 -0.09 | -0.17 0.01 -0.01 |
| B10 | 0.53 -0.18 -0.07 | 0.18 -0.36 0.02 | 0.27 0.22 0.43 | 0.14 0.03 0.02 | 0.04 -0.05 0.24 | -0.14 -0.19 0.14 |
| B11 | -0.11 0.06 -0.08 | -0.06 0.03 -0.15 | -0.33 -0.05 0.56 | -0.04 -0.13 0.11 | 0.14 0.05 -0.05 | 0.34 -0.07 -0.07 |
| B12 | 0.07 -0.15 0.20 | 0.48 -0.03 0.23 | 0.13 -0.11 0.18 | -0.16 0.04 0.01 | 0.12 0.03 0.19 | 0.01 0.44 -0.14 |
| O1 | 0.08 -0.18 -0.92 | 0.63 -0.64 -0.36 | 0.04 0.20 -1.07 | -0.15 -0.10 -0.11 | -0.74 0.29 0.48 | -0.49 0.35 -0.01 |
| O2 | 0.67 0.29 0.02 | 0.75 0.71 0.30 | 0.85 0.74 0.35 | -0.12 0.05 0.17 | -0.28 -0.33 0.31 | -0.06 0.00 -0.15 |
| O3 | 1.17 0.40 -0.30 | 0.03 -0.84 0.04 | 0.48 -0.23 -0.29 | 0.50 0.34 -0.66 | -0.30 -0.33 0.38 | -0.54 0.11 0.04 |
| O4 | -0.13 -0.99 0.29 | 0.18 -0.79 0.08 | -0.06 -0.68 0.42 | 0.02 -0.34 -0.12 | 0.20 0.07 -0.06 | -0.24 -0.02 0.08 |
| O5 | -0.29 -0.16 0.00 | -0.69 0.55 -0.39 | 0.07 -0.02 -0.57 | -0.18 -0.15 -0.15 | -0.23 0.00 -0.37 | -0.05 -0.21 -0.14 |
| O6 | -0.71 0.35 0.31 | -0.19 0.56 -0.18 | -0.59 0.24 1.10 | 0.11 0.06 0.53 | 0.39 -0.11 -0.24 | 0.36 -0.11 0.52 |
| O7 | 0.61 0.35 0.00 | 0.04 0.54 0.17 | -0.49 -0.50 1.39 | -0.14 0.24 0.26 | 0.56 0.13 -0.03 | 0.54 0.44 -0.40 |
| O8 | 0.16 0.08 -0.75 | 0.57 -0.33 -0.33 | 0.04 0.24 -1.15 | -0.06 -0.19 -0.07 | -0.89 0.22 0.40 | -0.31 0.19 0.03 |
| O9 | 0.89 0.06 0.01 | 0.87 0.69 0.36 | 0.67 0.75 0.38 | -0.01 0.04 0.17 | -0.29 -0.16 0.34 | -0.06 -0.01 -0.15 |
| O10 | 1.49 0.22 -0.38 | 0.19 -0.87 -0.06 | 0.55 -0.04 -0.28 | 0.53 0.20 -0.68 | -0.31 -0.15 0.37 | -0.73 0.05 0.16 |
| O11 | -0.08 -1.09 0.15 | 0.22 -0.82 0.03 | -0.16 -0.92 0.65 | -0.01 -0.39 -0.12 | 0.32 0.09 0.00 | -0.22 0.10 0.13 |
| O12 | 0.32 0.08 -0.41 | -0.10 0.78 -0.81 | -0.07 -0.03 -0.44 | -0.03 -0.12 -0.27 | -0.60 -0.06 -0.03 | 0.01 -0.22 -0.21 |
| O13 | 0.74 -0.07 -0.22 | -0.20 -1.09 -0.01 | 0.90 0.18 -0.36 | 0.40 0.19 -0.63 | -0.19 -0.14 0.29 | -0.74 -0.03 0.11 |
| O14 | 0.34 -0.05 0.18 | -0.09 0.32 0.26 | -0.54 -0.53 1.57 | -0.12 0.28 0.28 | 0.62 0.26 -0.04 | 0.54 0.47 -0.44 |
| O15 | -0.08 0.17 -0.61 | 0.50 -0.31 -0.16 | -0.19 0.19 -1.19 | -0.13 -0.14 -0.10 | -0.71 0.17 0.23 | -0.32 0.28 0.09 |
| O16 | -1.04 0.07 0.15 | -0.35 0.30 -0.35 | -0.51 0.51 1.17 | 0.11 0.02 0.58 | 0.47 -0.08 -0.41 | 0.28 -0.17 0.45 |
| O17 | 0.59 0.23 0.02 | 0.71 0.69 0.32 | 0.73 0.81 0.52 | -0.07 0.07 0.18 | -0.25 -0.29 0.28 | 0.00 -0.02 -0.17 |
| O18 | -0.32 -1.11 0.39 | 0.07 -0.86 0.11 | -0.01 -0.82 0.30 | -0.02 -0.38 -0.06 | 0.35 0.28 -0.09 | -0.26 0.01 0.13 |
| O19 | 0.07 0.23 -0.82 | -0.39 0.83 -0.96 | -0.43 -0.20 0.20 | -0.18 -0.15 -0.22 | -0.39 -0.13 -0.09 | 0.06 -0.19 -0.31 |
| O20 | -0.66 0.24 0.68 | -0.18 0.44 -0.01 | -0.44 0.32 0.69 | 0.16 0.08 0.74 | 0.25 -0.09 -0.49 | 0.34 -0.20 0.52 |
| O21 | 0.73 0.35 0.14 | 0.17 0.66 0.22 | -0.39 -0.45 1.29 | -0.09 0.28 0.25 | 0.48 0.14 -0.01 | 0.47 0.38 -0.36 |
| Sr1 | -0.71 0.50 -0.15 | -0.84 0.10 0.12 | -0.83 -0.11 -1.25 | -0.01 0.14 -0.30 | 0.15 0.04 -0.40 | 0.48 -0.53 0.07 |
| Sr2 | -0.67 0.69 -0.42 | -0.79 0.28 -0.06 | -0.87 -0.25 -1.02 | -0.03 0.10 -0.22 | 0.05 -0.01 -0.31 | 0.41 -0.49 0.02 |
| Sn1 | -4.48 -0.82 2.05 | -2.89 -0.25 0.90 | 0.33 0.84 -3.23 | -0.65 -0.39 0.34 | 1.01 0.48 -1.27 | 0.54 -0.71 0.02 |

They add this to e, in C/m²:

```
-1.347  -0.826   0.022  -0.075   0.354   0.353
 0.141  -0.241   0.098   0.044   0.179  -0.226
 0.726   0.501  -1.205   0.140  -0.468   0.049
```

So the whole tensor is:

```
-1.380  -0.900   0.240  -0.304   0.658   0.261
 0.039  -0.054  -0.038   0.030  -0.049  -0.285
 1.025   0.492  -1.410  -0.005  -0.249  -0.182
```

Its largest entry has a size of 1.41 ± 0.11 C/m². Worked out again, it changes by 0.104 with every frequency raised by 3.78%, as the tests moved the first frozen mode, with its noise added in quadrature; by 0.002 with the Born charges raised by the program's estimate of their error. In quadrature those give 0.104. With the field's response in HSE06 instead it is 1.40 C/m², which the error bar leaves out.

The same shifts lower the elastic constants by ΛᵀΦ⁻¹Λ/V, from a mean of 474.8 GPa for C₁₁, C₂₂ and C₃₃ with the atoms held to 352.1. At zero field, in GPa, they are:

```
325.3  119.1   73.6  -21.0    3.3   -8.3
119.1  384.4   56.8   -6.0   -2.3   43.9
 73.6   56.8  346.6   -5.6   27.3   16.0
-21.0   -6.0   -5.6  107.0   -3.3    1.8
  3.3   -2.3   27.3   -3.3  139.2  -16.6
 -8.3   43.9   16.0    1.8  -16.6  161.0
```

The response to a stress is d = e C⁻¹, in pC/N:

```
-4.21  -1.51   1.30  -3.58   4.73   2.22
 0.08   0.05   0.00   0.31  -0.56  -1.84
 3.97   0.87  -4.93   0.51  -0.98  -0.78
```

Over all directions, the largest longitudinal coefficient, the charge on two faces for a force across them, is 6.4 ± 0.7 pC/N, along (-0.90, 0.27, 0.33). Worked out again, it changes by 0.66 with every frequency raised by 3.78%, as the tests moved the first frozen mode, with its noise added in quadrature; by 0.01 with the Born charges raised by the program's estimate of their error. In quadrature those give 0.66. With the field's response in HSE06 instead it is 6.4 pC/N, which the error bar leaves out. The strained cells' mesh, cutoff and step weren't tested, and aren't in these error bars. In Kelvin's form, which doubles the shear constants, the lowest eigenvalue of the elastic constants is 191.3 GPa.

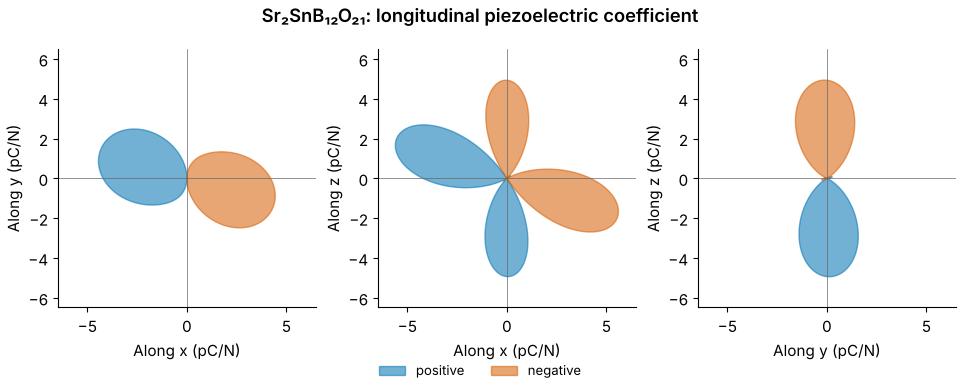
The longitudinal piezoelectric coefficient of polymorph F1 of Sr2SnB12O21 in the three Cartesian planes. The distance from the centre is its size along that direction, and the colour its sign. A plane that looks empty has almost none.

## Polarisation

The point group 1 is polar. A polarisation has a meaning only against a non-polar reference, and the nearest centrosymmetric arrangement that was found in this cell needs an atom to move by 0.67 Å, so none is given.

## Second harmonics

Third-order perturbation theory in r²SCAN gives the electrons' static second-order susceptibility, half of which is the second-harmonic tensor. In pm/V, with the harmonic's polarisation as rows and the pump's pairs xx, yy, zz, yz, xz and xy as columns, it returned the susceptibility:

```
 1.6636   1.0285  -0.7900   1.5995  -1.1634   1.3880
 1.3880  -2.9242   0.6875   1.2453   1.5995   1.0285
-1.1634   1.2453   1.2183   0.6875  -0.7900   1.5995
```

Halved and averaged over the symmetry, that is:

```
 0.832   0.514  -0.395   0.800  -0.582   0.694
 0.694  -1.462   0.344   0.623   0.800   0.514
-0.582   0.623   0.609   0.344  -0.395   0.800
```

The largest static second-harmonic coefficient is d₂₂ = -1.4621 ± 0.0002 pm/V, and the root mean square for a powder is 1.25. That error bar is the program's own estimate, and leaves out the cutoff and the relaxation's tolerance, which can matter more. These are the limits at long wavelength. The indices' dispersion, which decides whether the phases can be matched, isn't included.

The error bars are numerical, and rounded up. They leave out the functional's own error, which is usually the larger, and all effects of temperature.

These are this log's own runs. The modes and the unstrained crystal's tensors are from those of the earlier logs, whose wall times name their builds.

```
Our DFT code, r²SCAN+rVV10, the stress and forces of a strained cell: 36 atoms (P1 at rest), 5×5×4 k-points, 500 eV, 10 s (median of 12 runs) on one NVIDIA H100 GPU
```

## Limits

All values are at 0 K, for a single domain.
